# Carrier masses: Na9CaCu9Hg6Pd2Br36, polymorph F1

The bands are VASP's, in r²SCAN, with a Hubbard U where the polymorph has one.

The nominal charges in Na9CaCu9Hg6Pd2Br36 are Na +1, Ca +2, Cu +1, Hg +2, Pd +2 and Br -1.

## Carrier masses of Na9CaCu9Hg6Pd2Br36 (F1)

The values are those of one ordering, F1-1, which stands for 99% of the polymorph at 300 K. The other orderings are left out, and so is the scattering by disorder.

### The bands

The cell, in Å, is the one relaxed in r²SCAN+rVV10, with 63 atoms. Tensors below are in its Cartesian frame, directions in square brackets are the nearest short multiples of its vectors, within 8°, and k-points are fractions of its reciprocal vectors.

```
   11.9071     0.0079     0.0624
   -4.2266    11.4932     0.0010
   -3.7440    -5.5718    12.4239
```

The density was found in r²SCAN without spin–orbit coupling, in VASP, with plane waves to 500 eV on a 3×3×2 mesh. rVV10, which serves the forces, is left out.

VASP printed these iterations, with the energy, its change and the residuals:

```
       N       E                     dE             d eps       ncg     rms          rms(c)
DAV:   1    -0.101520510376E+04   -0.10152E+04   -0.14113E+01  9360   0.188E+01    0.960E+00
DAV:   2    -0.101478713111E+04    0.41797E+00   -0.72171E+00  9015   0.261E+01    0.754E+00
DAV:   3    -0.101454123402E+04    0.24590E+00   -0.33716E+00  9450   0.114E+01    0.247E+00
DAV:   4    -0.101450973997E+04    0.31494E-01   -0.49415E-01 10680   0.413E+00    0.161E+00
DAV:   5    -0.101451491251E+04   -0.51725E-02   -0.15701E-01 12090   0.124E+00    0.117E+00
DAV:   6    -0.101451156137E+04    0.33511E-02   -0.27928E-02  9810   0.129E+00    0.837E-01
DAV:   7    -0.101450963295E+04    0.19284E-02   -0.36653E-02 11835   0.116E+00    0.439E-01
DAV:   8    -0.101450818513E+04    0.14478E-02   -0.10230E-02 10395   0.571E-01    0.211E-01
DAV:   9    -0.101450802800E+04    0.15713E-03   -0.22160E-03 10260   0.189E-01    0.132E-01
DAV:  10    -0.101450781132E+04    0.21668E-03   -0.78496E-04  7800   0.114E-01    0.717E-02
DAV:  11    -0.101450770846E+04    0.10286E-03   -0.52165E-04  7215   0.115E-01    0.421E-02
DAV:  12    -0.101450765023E+04    0.58233E-04   -0.11300E-04  4500   0.729E-02    0.250E-02
DAV:  13    -0.101450764764E+04    0.25862E-05   -0.29900E-05  4500   0.334E-02
   1 F= -.10145076E+04 E0= -.10145076E+04  d E =-.257851E-12
```

Transport needs the bands' slopes within a few kT of each edge, which a uniform mesh smooths over where a valley is narrow. So the levels were found on a 4×4×4 mesh. No band bends sharply enough near an edge to need a finer spacing there. The mesh has 36 distinct k-points. 35 valence and 6 conduction bands come within 1.2 eV of the edges, and BoltzTraP2 fitted each by a Fourier series that reaches 92 Å in real space. The density, the levels and the fit took 7017 s on 60 CPUs (Intel Xeon).

These are the levels in eV that VASP returned at those k-points, beginning with the nearest to either edge. V1 is the highest valence level and C1 the lowest conduction level.

| k | V3 | V2 | V1 | C1 | C2 | C3 |
| --- | --- | --- | --- | --- | --- | --- |
| (0.5, 0.5, 0) | 1.4051 | 1.5458 | 1.6224 | 2.1144 | 2.1819 | 2.6104 |
| (0, 0, 0) | 1.4567 | 1.5479 | 1.6138 | 2.0708 | 2.1608 | 2.3109 |
| (0.25, 0.5, 0) | 1.4136 | 1.5393 | 1.6214 | 2.1010 | 2.1717 | 2.5876 |
| (0, 0.5, 0) | 1.4268 | 1.5325 | 1.6208 | 2.0880 | 2.1623 | 2.5995 |
| (0.5, 0.25, 0) | 1.4213 | 1.5370 | 1.6207 | 2.1050 | 2.1879 | 2.5866 |
| (0.25, 0.25, 0) | 1.4225 | 1.5345 | 1.6198 | 2.0900 | 2.1799 | 2.5813 |
| (0.25, 0, −0.25) | 1.4441 | 1.5358 | 1.6021 | 2.0725 | 2.1789 | 2.4298 |
| (0.25, −0.25, 0) | 1.4165 | 1.5470 | 1.6186 | 2.0945 | 2.1714 | 2.4446 |
| (0.5, 0, 0) | 1.4403 | 1.5343 | 1.6181 | 2.0950 | 2.1952 | 2.5778 |
| (0, 0.25, 0) | 1.4150 | 1.5402 | 1.6174 | 2.0800 | 2.1635 | 2.4363 |
| (0.5, 0, 0.5) | 1.4310 | 1.5299 | 1.5986 | 2.0753 | 2.1874 | 2.5595 |
| (0, 0, 0.25) | 1.4554 | 1.5466 | 1.5988 | 2.0762 | 2.1569 | 2.4149 |
| (0.25, 0, 0) | 1.4484 | 1.5337 | 1.6157 | 2.0826 | 2.1813 | 2.4414 |
| (0.25, 0.25, −0.25) | 1.3942 | 1.5396 | 1.6066 | 2.0778 | 2.1787 | 2.5273 |
| (0, 0.25, −0.25) | 1.4087 | 1.5494 | 1.6033 | 2.0787 | 2.1575 | 2.4428 |
| (0.25, 0, 0.5) | 1.4421 | 1.5447 | 1.5898 | 2.0798 | 2.1734 | 2.5363 |
| (0.25, 0.25, 0.5) | 1.4084 | 1.5452 | 1.5937 | 2.0807 | 2.1745 | 2.5607 |
| (0.5, 0.25, −0.25) | 1.4084 | 1.5361 | 1.6103 | 2.0989 | 2.1842 | 2.6120 |
| (0.5, 0.5, 0.25) | 1.3999 | 1.5414 | 1.6096 | 2.1097 | 2.1753 | 2.6249 |
| (0, 0, 0.5) | 1.4530 | 1.5438 | 1.5887 | 2.0834 | 2.1547 | 2.5331 |
| (0.25, 0.5, −0.25) | 1.4161 | 1.5334 | 1.6085 | 2.0939 | 2.1678 | 2.6203 |
| (0.25, −0.25, 0.25) | 1.4189 | 1.5427 | 1.6084 | 2.0990 | 2.1656 | 2.5276 |
| (0.25, 0.5, 0.25) | 1.3973 | 1.5480 | 1.6083 | 2.1010 | 2.1683 | 2.5947 |
| (0.5, 0, 0.25) | 1.4348 | 1.5342 | 1.6081 | 2.0854 | 2.1914 | 2.5667 |
| (0.5, 0.25, 0.25) | 1.4155 | 1.5407 | 1.6076 | 2.0956 | 2.1828 | 2.5698 |
| (0.25, 0.25, 0.25) | 1.4295 | 1.5422 | 1.6066 | 2.0932 | 2.1766 | 2.6132 |
| (0, 0.25, 0.5) | 1.4302 | 1.5456 | 1.5908 | 2.0859 | 2.1535 | 2.5596 |
| (0, 0.5, 0.25) | 1.4126 | 1.5439 | 1.6059 | 2.0874 | 2.1595 | 2.5852 |
| (0, 0.25, 0.25) | 1.4341 | 1.5357 | 1.6038 | 2.0865 | 2.1586 | 2.5535 |
| (0, 0.5, 0.5) | 1.3837 | 1.5532 | 1.5917 | 2.0872 | 2.1548 | 2.5950 |
| (0.25, 0, 0.25) | 1.4477 | 1.5390 | 1.6050 | 2.0895 | 2.1769 | 2.5497 |
| (0.5, 0.25, 0.5) | 1.4060 | 1.5416 | 1.5954 | 2.0894 | 2.1782 | 2.5957 |
| (0.25, −0.25, −0.25) | 1.4192 | 1.5443 | 1.6018 | 2.0901 | 2.1656 | 2.5023 |
| (0.25, 0.5, 0.5) | 1.4001 | 1.5432 | 1.5953 | 2.0940 | 2.1642 | 2.6169 |
| (0.5, 0.5, 0.5) | 1.3986 | 1.5365 | 1.5972 | 2.1054 | 2.1672 | 2.6430 |
| (0.25, −0.25, 0.5) | 1.4217 | 1.5392 | 1.5934 | 2.0955 | 2.1600 | 2.5887 |

BoltzTraP2 returned 1.6224 eV for the valence band's top and 2.0699 eV for the conduction band's bottom. Their difference is a gap of 0.448 eV, against 0.452 eV in the run that relaxed the cell, which had rVV10 and other settings. A semilocal gap is too narrow, and a hybrid functional widens it by mixing in exact exchange. In separate runs in our DFT code, the dielectric-dependent hybrid of r²SCAN made this state's gap 1.683 eV wider than r²SCAN did, so for transport the two sides were moved that much further apart. That matters only for carriers that heat excites across it, and leaves the masses as they are.

A series can swing between its points, so 40 further k-points beside the edges were calculated and kept out of the fit:

| k | V1 calculated | V1 fitted | C1 calculated | C1 fitted |
| --- | --- | --- | --- | --- |
| (0.007, −0.018, −0.011) | 1.6137 | 1.6138 | 2.0709 | 2.0709 |
| (−0.039, −0.013, 0.028) | 1.6135 | 1.6136 | 2.0708 | 2.0709 |
| (−0.024, 0.048, −0.071) | 1.6126 | 1.6125 | 2.0719 | 2.0720 |
| (−0.102, 0.088, 0.057) | 1.6129 | 1.6130 | 2.0744 | 2.0745 |
| (0.007, −0.018, 0.239) | 1.5998 | 1.5998 | 2.0758 | 2.0758 |
| (−0.039, −0.013, 0.278) | 1.5954 | 1.5962 | 2.0752 | 2.0752 |
| (−0.024, 0.048, 0.179) | 1.6042 | 1.6044 | 2.0741 | 2.0742 |
| (−0.102, 0.088, 0.307) | 1.5932 | 1.5943 | 2.0788 | 2.0789 |
| (0.007, 0.482, −0.011) | 1.6207 | 1.6207 | 2.0879 | 2.0879 |
| (−0.039, 0.487, 0.028) | 1.6206 | 1.6206 | 2.0882 | 2.0883 |
| (−0.024, −0.452, −0.071) | 1.6192 | 1.6192 | 2.0884 | 2.0883 |
| (−0.102, −0.412, 0.057) | 1.6199 | 1.6198 | 2.0869 | 2.0871 |
| (0.257, −0.018, −0.261) | 1.6011 | 1.6012 | 2.0732 | 2.0733 |
| (0.211, −0.013, −0.222) | 1.6025 | 1.6031 | 2.0723 | 2.0724 |
| (0.226, 0.048, −0.321) | 1.5966 | 1.5965 | 2.0711 | 2.0712 |
| (0.148, 0.088, −0.193) | 1.6057 | 1.6058 | 2.0698 | 2.0700 |
| (0.257, 0.232, −0.011) | 1.6196 | 1.6195 | 2.0891 | 2.0891 |
| (0.211, 0.237, 0.028) | 1.6189 | 1.6189 | 2.0877 | 2.0877 |
| (0.226, 0.298, −0.071) | 1.6193 | 1.6191 | 2.0874 | 2.0874 |
| (0.148, 0.338, 0.057) | 1.6193 | 1.6192 | 2.0898 | 2.0898 |
| (0.257, 0.232, −0.261) | 1.6056 | 1.6056 | 2.0768 | 2.0768 |
| (0.211, 0.237, −0.222) | 1.6079 | 1.6079 | 2.0758 | 2.0758 |
| (0.226, 0.298, −0.321) | 1.6008 | 1.6011 | 2.0784 | 2.0785 |
| (0.148, 0.338, −0.193) | 1.6109 | 1.6110 | 2.0803 | 2.0806 |
| (0.257, 0.482, −0.011) | 1.6215 | 1.6215 | 2.1010 | 2.1011 |
| (0.211, 0.487, 0.028) | 1.6210 | 1.6210 | 2.0982 | 2.0981 |
| (0.226, −0.452, −0.071) | 1.6195 | 1.6193 | 2.0978 | 2.0977 |
| (0.148, −0.412, 0.057) | 1.6193 | 1.6192 | 2.0937 | 2.0934 |
| (−0.493, −0.018, 0.489) | 1.5985 | 1.5986 | 2.0753 | 2.0754 |
| (0.461, −0.013, −0.472) | 1.5983 | 1.5983 | 2.0753 | 2.0754 |
| (0.476, 0.048, 0.429) | 1.5994 | 1.5993 | 2.0770 | 2.0771 |
| (0.398, 0.088, −0.443) | 1.5981 | 1.5976 | 2.0749 | 2.0750 |
| (−0.493, 0.232, −0.011) | 1.6205 | 1.6205 | 2.1040 | 2.1041 |
| (0.461, 0.237, 0.028) | 1.6203 | 1.6203 | 2.1032 | 2.1032 |
| (0.476, 0.298, −0.071) | 1.6207 | 1.6206 | 2.1069 | 2.1070 |
| (0.398, 0.338, 0.057) | 1.6207 | 1.6206 | 2.1065 | 2.1066 |
| (−0.493, 0.482, −0.011) | 1.6224 | 1.6224 | 2.1143 | 2.1143 |
| (0.461, 0.487, 0.028) | 1.6222 | 1.6222 | 2.1139 | 2.1139 |
| (0.476, −0.452, −0.071) | 1.6208 | 1.6208 | 2.1130 | 2.1130 |
| (0.398, −0.412, 0.057) | 1.6214 | 1.6213 | 2.1117 | 2.1116 |

Over all the bands, weighted by how near each level is to its edge, the root mean square miss is 0.6 meV. The series overshoots the calculated edges by 1 meV at most.

### Valleys and band edges

A valley is a minimum of a band's distance from the gap. Minima with a barrier of under 15 meV between them count as one valley, which is placed at a point of symmetry if it holds one, and its depth is that of its lowest point. These lie within 0.3 eV of their edge. Copies are those that symmetry makes, less any that are joined in that way, and more copies or bands hold more carriers at the same energy.

| Carriers | k | Depth (eV) | Copies | Bands |
| --- | --- | --- | --- | --- |
| holes | (0.5, 0.5, 0) | 0.000 | 1 | 1 |
| holes | (0, 0.5, 0.5) | 0.069 | 1 | 1 |
| holes | (0, 0, 0) | 0.166 | 1 | 1 |
| holes | (0, 0, 0.5) | 0.226 | 1 | 1 |
| holes | (0, 0, 0) | 0.256 | 1 | 1 |
| electrons | (0, 0, 0) | 0.000 | 1 | 1 |
| electrons | (0, 0, 0.5) | 0.082 | 1 | 1 |
| electrons | (0, 0, 0) | 0.241 | 1 | 1 |

The highest valence band is 0.03 eV wide among the calculated points, and the lowest conduction band 0.04 eV.

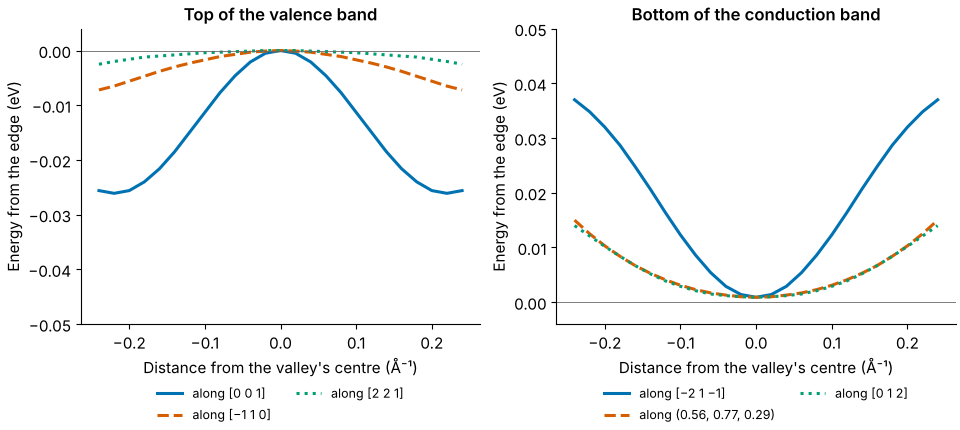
The interpolated bands of Na9CaCu9Hg6Pd2Br36 (F1) near each edge, in r²SCAN, along the three principal axes of that side's conductivity. Thick lines are the band at the edge, and thin ones any of the next three that come into view. The two panels have their own scales.

The band at the holes' edge, in eV from that edge, through k = (0.5, 0.5, 0):

| Distance (Å⁻¹) | Along [0 0 1] | Along [−1 1 0] | Along [2 2 1] |
| --- | --- | --- | --- |
| −0.24 | −0.0256 | −0.0072 | −0.0025 |
| −0.22 | −0.0261 | −0.0065 | −0.0020 |
| −0.20 | −0.0256 | −0.0056 | −0.0016 |
| −0.18 | −0.0240 | −0.0047 | −0.0012 |
| −0.16 | −0.0216 | −0.0038 | −0.0010 |
| −0.14 | −0.0185 | −0.0030 | −0.0008 |
| −0.12 | −0.0149 | −0.0023 | −0.0006 |
| −0.10 | −0.0113 | −0.0017 | −0.0004 |
| −0.08 | −0.0077 | −0.0011 | −0.0003 |
| −0.06 | −0.0046 | −0.0007 | −0.0002 |
| −0.04 | −0.0021 | −0.0003 | −0.0001 |
| −0.02 | −0.0005 | −0.0001 | 0.0000 |
| 0.00 | 0.0000 | 0.0000 | 0.0000 |
| 0.02 | −0.0005 | −0.0001 | 0.0000 |
| 0.04 | −0.0021 | −0.0003 | −0.0001 |
| 0.06 | −0.0046 | −0.0007 | −0.0002 |
| 0.08 | −0.0077 | −0.0011 | −0.0003 |
| 0.10 | −0.0113 | −0.0017 | −0.0004 |
| 0.12 | −0.0149 | −0.0023 | −0.0006 |
| 0.14 | −0.0185 | −0.0030 | −0.0008 |
| 0.16 | −0.0216 | −0.0038 | −0.0010 |
| 0.18 | −0.0240 | −0.0047 | −0.0012 |
| 0.20 | −0.0256 | −0.0056 | −0.0016 |
| 0.22 | −0.0261 | −0.0065 | −0.0020 |
| 0.24 | −0.0256 | −0.0072 | −0.0025 |

Its rise is its mean move away from the gap at ±0.04 Å⁻¹, and a parabola has m/mₑ = 3.81 eV Å² × k² over that rise. These masses are the fitted series' at this one point, and the next section's average over all the warm carriers. A rise that is smaller than the fit's miss of 0.6 meV gives only a rough one.

| Along | Rise (meV) | Mass (mₑ) |
| --- | --- | --- |
| [0 0 1] | 2.10 | 2.9 |
| [−1 1 0] | 0.30 | 20 |
| [2 2 1] | 0.10 | flat |

The band at the electrons' edge, in eV from that edge, through k = (0, 0, 0):

| Distance (Å⁻¹) | Along [−2 1 −1] | Along (0.56, 0.77, 0.29) | Along [0 1 2] |
| --- | --- | --- | --- |
| −0.24 | 0.0370 | 0.0150 | 0.0140 |
| −0.22 | 0.0348 | 0.0125 | 0.0121 |
| −0.20 | 0.0320 | 0.0103 | 0.0102 |
| −0.18 | 0.0287 | 0.0084 | 0.0084 |
| −0.16 | 0.0248 | 0.0067 | 0.0067 |
| −0.14 | 0.0207 | 0.0053 | 0.0052 |
| −0.12 | 0.0164 | 0.0041 | 0.0039 |
| −0.10 | 0.0123 | 0.0031 | 0.0029 |
| −0.08 | 0.0086 | 0.0023 | 0.0021 |
| −0.06 | 0.0054 | 0.0017 | 0.0015 |
| −0.04 | 0.0029 | 0.0013 | 0.0012 |
| −0.02 | 0.0014 | 0.0010 | 0.0010 |
| 0.00 | 0.0009 | 0.0009 | 0.0009 |
| 0.02 | 0.0014 | 0.0010 | 0.0010 |
| 0.04 | 0.0029 | 0.0013 | 0.0012 |
| 0.06 | 0.0054 | 0.0017 | 0.0015 |
| 0.08 | 0.0086 | 0.0023 | 0.0021 |
| 0.10 | 0.0123 | 0.0031 | 0.0029 |
| 0.12 | 0.0164 | 0.0041 | 0.0039 |
| 0.14 | 0.0207 | 0.0053 | 0.0052 |
| 0.16 | 0.0248 | 0.0067 | 0.0067 |
| 0.18 | 0.0287 | 0.0084 | 0.0084 |
| 0.20 | 0.0320 | 0.0103 | 0.0102 |
| 0.22 | 0.0348 | 0.0125 | 0.0121 |
| 0.24 | 0.0370 | 0.0150 | 0.0140 |

Its rises and masses are found in the same way. A rise that is smaller than the fit's miss gives only a rough mass.

| Along | Rise (meV) | Mass (mₑ) |
| --- | --- | --- |
| [−2 1 −1] | 2.00 | 3.0 |
| (0.56, 0.77, 0.29) | 0.40 | 15 |
| [0 1 2] | 0.30 | 20 |

### Effective masses

The mass that counts for conduction averages over every valley and band that the carriers occupy. With one time τ between collisions, σ = ne²τ/m, so the calculated σ/τ and n give the tensor 1/m without any knowledge of τ.

For holes at 300 K, BoltzTraP2 returned these densities and conductivities, with σ/τ in 10¹⁶ S/(m s):

| Fermi level into the band (eV) | Holes per cm³ | xx | xy | xz | yy | yz | zz |
| --- | --- | --- | --- | --- | --- | --- | --- |
| −0.280 | 1.42×10¹⁶ | 0.0003 | 0.0003 | −0.0007 | 0.0006 | −0.0010 | 0.0024 |
| −0.260 | 3.07×10¹⁶ | 0.0008 | 0.0006 | −0.0015 | 0.0013 | −0.0022 | 0.0051 |
| −0.240 | 6.65×10¹⁶ | 0.0016 | 0.0014 | −0.0032 | 0.0028 | −0.0048 | 0.0111 |
| −0.220 | 1.44×10¹⁷ | 0.0035 | 0.0031 | −0.0068 | 0.0062 | −0.0105 | 0.0240 |
| −0.200 | 3.13×10¹⁷ | 0.0076 | 0.0066 | −0.0148 | 0.0133 | −0.0227 | 0.0520 |
| −0.180 | 6.77×10¹⁷ | 0.0166 | 0.0143 | −0.0321 | 0.0289 | −0.0492 | 0.1126 |
| −0.160 | 1.47×10¹⁸ | 0.0359 | 0.0310 | −0.0695 | 0.0626 | −0.1066 | 0.2438 |
| −0.140 | 3.18×10¹⁸ | 0.0776 | 0.0670 | −0.1502 | 0.1353 | −0.2304 | 0.5270 |
| −0.120 | 6.86×10¹⁸ | 0.1672 | 0.1444 | −0.3237 | 0.2916 | −0.4963 | 1.1356 |
| −0.100 | 1.48×10¹⁹ | 0.3582 | 0.3092 | −0.6924 | 0.6240 | −1.0614 | 2.4299 |
| −0.080 | 3.16×10¹⁹ | 0.7574 | 0.6523 | −1.4591 | 1.3164 | −2.2359 | 5.1235 |
| −0.060 | 6.65×10¹⁹ | 1.5575 | 1.3355 | −2.9791 | 2.6945 | −4.5620 | 10.4763 |

Between those rows, the 1.0×10¹⁷ holes per cm³ of a net doping of 10¹⁷ have this σ/τ, in the same unit:

```
    0.002446     0.002116    -0.004743
    0.002116     0.004268    -0.007272
   -0.004743    -0.007272     0.016633
```

Dividing by ne²/mₑ = 0.2818, also in that unit, gives 1/m in 1/mₑ:

```
    0.00868     0.00751    -0.01683
    0.00751     0.01515    -0.02581
   -0.01683    -0.02581     0.05903
```

Its principal masses are 13 along [0 0 1], over 30 along [1 −1 0] and over 30 along [2 2 1]. The conductivity mass of grains side by side is their harmonic mean, 36.2 mₑ, which says only that the band is flat and its carriers are localised. The Fermi level lies 0.229 eV from the edge, inside the gap, where one parabolic band of free electrons would hold 3.50×10¹⁵ per cm³. The density-of-states mass is therefore (1.00×10¹⁷/3.50×10¹⁵)^(2/3) = 9.34 mₑ.

With four different tenths of the k-points left out of the fit, though never the two at the edges, the conductivity mass is 36.30, 38.01, 36.13 and 36.09. Its largest change, 1.8 mₑ, is taken as the error from the sampling.

For electrons at 300 K, BoltzTraP2 returned these densities and conductivities, with σ/τ in 10¹⁶ S/(m s):

| Fermi level into the band (eV) | Electrons per cm³ | xx | xy | xz | yy | yz | zz |
| --- | --- | --- | --- | --- | --- | --- | --- |
| −0.281 | 1.18×10¹⁶ | 0.0010 | −0.0003 | 0.0003 | 0.0010 | −0.0001 | 0.0006 |
| −0.261 | 2.55×10¹⁶ | 0.0022 | −0.0006 | 0.0006 | 0.0022 | −0.0003 | 0.0013 |
| −0.241 | 5.53×10¹⁶ | 0.0048 | −0.0014 | 0.0013 | 0.0048 | −0.0007 | 0.0029 |
| −0.221 | 1.20×10¹⁷ | 0.0104 | −0.0030 | 0.0028 | 0.0105 | −0.0015 | 0.0062 |
| −0.201 | 2.60×10¹⁷ | 0.0226 | −0.0066 | 0.0061 | 0.0227 | −0.0031 | 0.0134 |
| −0.181 | 5.63×10¹⁷ | 0.0489 | −0.0142 | 0.0131 | 0.0492 | −0.0068 | 0.0290 |
| −0.161 | 1.22×10¹⁸ | 0.1059 | −0.0307 | 0.0284 | 0.1065 | −0.0148 | 0.0628 |
| −0.141 | 2.64×10¹⁸ | 0.2291 | −0.0664 | 0.0614 | 0.2303 | −0.0319 | 0.1358 |
| −0.121 | 5.71×10¹⁸ | 0.4943 | −0.1430 | 0.1322 | 0.4966 | −0.0688 | 0.2927 |
| −0.101 | 1.23×10¹⁹ | 1.0604 | −0.3059 | 0.2830 | 1.0645 | −0.1476 | 0.6267 |
| −0.081 | 2.63×10¹⁹ | 2.2489 | −0.6440 | 0.5969 | 2.2529 | −0.3127 | 1.3230 |
| −0.061 | 5.56×10¹⁹ | 4.6547 | −1.3126 | 1.2210 | 4.6428 | −0.6460 | 2.7119 |

Between those rows, the 1.0×10¹⁷ electrons per cm³ of a net doping of 10¹⁷ have this σ/τ, in the same unit:

```
    0.008693    -0.002523     0.002331
   -0.002523     0.008741    -0.001211
    0.002331    -0.001211     0.005157
```

Dividing by ne²/mₑ = 0.2818, also in that unit, gives 1/m in 1/mₑ:

```
    0.03085    -0.00895     0.00827
   -0.00895     0.03102    -0.00430
    0.00827    -0.00430     0.01830
```

Its principal masses are 23 along [2 −1 1], over 30 along (0.56, 0.77, 0.29) and over 30 along [0 1 2]. The conductivity mass of grains side by side is their harmonic mean, 37.4 mₑ, which says only that the band is flat and its carriers are localised. The Fermi level lies 0.225 eV from the edge, inside the gap, where one parabolic band of free electrons would hold 4.14×10¹⁵ per cm³. The density-of-states mass is therefore (1.00×10¹⁷/4.14×10¹⁵)^(2/3) = 8.36 mₑ.

With four different tenths of the k-points left out of the fit, though never the two at the edges, the conductivity mass is 37.63, 37.86, 38.08 and 38.53. Its largest change, 1.1 mₑ, is taken as the error from the sampling. BoltzTraP2's four fits and sums, for both carriers, took 15 s on 4 CPUs (Intel Xeon @ 2.80GHz).

Hotter carriers reach further from the edge, where a band is no longer a parabola and other valleys begin:

| Carriers | T (K) | Lightest | Middle | Heaviest | Conductivity mass | Density-of-states mass |
| --- | --- | --- | --- | --- | --- | --- |
| holes | 300 | 13.2 | over 30 | over 30 | over 30 | 9.34 |
| holes | 600 | over 30 | over 30 | over 30 | over 30 | 6.42 |
| holes | 900 | over 30 | over 30 | over 30 | over 30 | 5.27 |
| electrons | 300 | 23.2 | over 30 | over 30 | over 30 | 8.36 |
| electrons | 600 | over 30 | over 30 | over 30 | over 30 | 5.76 |
| electrons | 900 | over 30 | over 30 | over 30 | over 30 | 4.49 |

### Polarons

A carrier in a polar crystal polarises the ions round it, and drags that cloud along. The coupling comes from the gap between the electronic permittivity ε∞ and the static one ε₀, which were calculated with the infrared response:

```
    4.769    -0.015    -0.055
   -0.015     4.646    -0.372
   -0.055    -0.372     5.012
```

```
   10.227    -1.506     0.027
   -1.506    10.827    -0.462
    0.027    -0.462     8.088
```

For long waves along x, y and z the longitudinal modes are the zeros of ε(ω), and each contributes a part of 1/ε∞ − 1/ε₀, here divided by three for the mean over the directions. The strongest are:

| Wave along | Energy (meV) | Frequency (THz) | Part of 1/ε∞ − 1/ε₀ |
| --- | --- | --- | --- |
| x | 1.7 | 0.40 | 0.0051 |
| x | 25.7 | 6.21 | 0.0019 |
| z | 23.6 | 5.70 | 0.0019 |
| y | 4.9 | 1.20 | 0.0019 |
| y | 25.7 | 6.21 | 0.0017 |
| x | 28.3 | 6.84 | 0.0016 |
| x | 6.9 | 1.67 | 0.0016 |
| x | 25.1 | 6.06 | 0.0014 |
| x | 27.3 | 6.59 | 0.0014 |
| z | 27.3 | 6.60 | 0.0012 |
| y | 22.3 | 5.39 | 0.0011 |
| y | 2.7 | 0.65 | 0.0011 |
| y | 22.1 | 5.34 | 0.0011 |
| x | 2.7 | 0.64 | 0.0010 |
| z | 24.2 | 5.85 | 0.0010 |
| x | 25.3 | 6.11 | 0.0010 |
| y | 13.3 | 3.22 | 0.0009 |
| y | 26.7 | 6.45 | 0.0009 |
| x | 19.0 | 4.60 | 0.0009 |
| y | 18.1 | 4.37 | 0.0008 |
| y | 4.4 | 1.07 | 0.0008 |
| y | 7.7 | 1.86 | 0.0008 |
| y | 27.2 | 6.57 | 0.0008 |
| y | 22.6 | 5.46 | 0.0008 |
| y | 11.0 | 2.67 | 0.0008 |
| y | 4.8 | 1.15 | 0.0008 |
| z | 28.3 | 6.83 | 0.0007 |
| z | 8.6 | 2.08 | 0.0007 |
| z | 19.4 | 4.70 | 0.0007 |
| y | 21.7 | 5.24 | 0.0007 |

All of them add up to 0.1035. They are replaced by the one phonon that a slow carrier would absorb as often, which is 9.6 meV at 300 K.

The holes and the electrons have a mass over 30, so they are localised already, and the models of a polaron and a hydrogen-like dopant don't apply to them.

### The undoped crystal

A band holds carriers as N = 2(m kT/2πħ²)^(3/2) levels at its edge would, with m the density-of-states mass above. Heat then excites nᵢ = √(N_c N_v) exp(−E_g/2kT) of each kind. The gap is 0.448 + 1.683 = 2.131 eV, with the correction from the dielectric-dependent hybrid of r²SCAN, and is kept at its value for atoms at rest. Hybrids differ in how much exact exchange they mix in, and so in the gap. In the calculation of this polymorph's optics, HSE06 widens it by 1.708 − 0.456 = 1.252 eV. That would multiply nᵢ at 300 K by exp((1.683 − 1.252) eV/2kT), which is about 4200, and shows how uncertain nᵢ is.

| T (K) | N_c (per cm³) | N_v (per cm³) | E_g/2kT | nᵢ (per cm³) | Fermi level above the valence top (eV) |
| --- | --- | --- | --- | --- | --- |
| 300 | 6.07×10²⁰ | 7.16×10²⁰ | 41.21 | 838 | 1.067 |
| 600 | 9.81×10²⁰ | 1.16×10²¹ | 20.60 | 1.20×10¹² | 1.069 |
| 900 | 1.24×10²¹ | 1.58×10²¹ | 13.74 | 1.51×10¹⁵ | 1.075 |

### Limits

A mass's error bar is its largest change when a tenth of the k-points is left out of the fit. That covers the sampling alone, and not the functional or the model. Spin–orbit coupling is left out of F1-1, though heavy elements make up much of a band edge in the run that relaxed the cell, so that side's mass is uncertain. No Boltzmann mobility is given. The least direct gap is under 0.5 eV in the r²SCAN+rVV10 run that relaxed the cell, so the lightest mass is probably too small. Whether the crystal can be doped is a question for its defects.
